# Isotope shifts of the vibrations: K8MnZn2Co2Cu2PtF24, polymorph S1179

The nominal charges in K8MnZn2Co2Cu2PtF24 are K +1, Mn +2, Zn +2, Co +2, Cu +2, Pt +2 and F -1.

The state of this polymorph that was run is S1200.

The modes are from r²SCAN+rVV10 with a Hubbard U of 4.62 eV on Co, 3.99 eV on Cu, 6.9 eV on Mn and 3.58 eV on Pt, in our DFT code. The log of the vibrations tells of the spins and the U.

Changing an isotope changes the masses and leaves the force constants alone, so the shifts show which atoms each line belongs to. The dynamical matrix was built again from the force constants that were calculated for the vibrations at Γ, with each of the elements below in turn given another mass, and modes were paired by the overlap of their eigenvectors. A star marks a pair whose squared overlap is under 0.7, where the new mass mixes neighbouring modes and the shift means little. The masses are physical constants.

| Element | Usual mass (amu) | Substituted mass (amu) |
| --- | --- | --- |
| K | 39.098 | 40.962 |
| Cu | 63.546 | 64.928 |
| Zn | 65.380 | 67.925 |

| cm⁻¹ | Symmetry | K's share (%), and shift with ⁴¹K (cm⁻¹) | Cu's share (%), and shift with ⁶⁵Cu (cm⁻¹) | Zn's share (%), and shift with ⁶⁸Zn (cm⁻¹) |
| --- | --- | --- | --- | --- |
| 31.1 | A | 3, -0.02 | 0, 0.00 | 0, 0.00 |
| 50.0 | A | 4, -0.05 | 0, 0.00 | 0, 0.00 |
| 68.5 | A | 6, -0.10 | 0, 0.00 | 1, -0.02 |
| 74.8 | A | 9, -0.17 | 0, 0.00 | 1, -0.02 |
| 75.7 | A | 8, -0.14 | 6, -0.05 | 5, -0.07 |
| 78.4 | A | 8, -0.16 | 4, -0.03 | 2, -0.04 |
| 79.9 | A | 9, -0.18 | 2, -0.02 | 8, -0.13 |
| 80.2 | A | 6, -0.13 | 2, -0.02 | 1, -0.02 |
| 81.0 | A | 11, -0.22 | 2, -0.02 | 4, -0.06 |
| 85.5 | A | 15, -0.35 | 0, 0.00 | 1, -0.01 |
| 86.5 | A | 14, -0.31 | 1, -0.01 | 2, -0.03 |
| 88.8 | A | 24, -0.57 | 3, -0.03 | 2, -0.04 |
| 91.0 | A | 19, -0.43 | 4, -0.04 | 1, -0.02 |
| 92.0 | A | 33, -0.73 | 2, -0.02 | 5, -0.10 |
| 94.8 | A | 36, -0.88 | 7, -0.08 | 7, -0.14 |
| 96.1 | A | 24, -0.77 | 7, -0.07 | 10, -0.19 |
| 97.9 | A | 82, -1.64 | 3, -0.03 | 1, -0.02 |
| 98.2 | A | 78, -1.77 | 1, -0.01 | 1, -0.02 |
| 101.0 | A | 78, -1.78 | 1, -0.01 | 4, -0.07 |
| 102.6 | A | 80, -1.90 | 1, -0.01 | 0, -0.01 |
| 103.8 | A | 59, -1.46* | 5, -0.05 | 6, -0.12 |
| 104.0 | A | 64, -1.37* | 3, -0.04 | 1, -0.02 |
| 106.5 | A | 77, -1.89 | 3, -0.03 | 1, -0.01 |
| 108.7 | A | 55, -1.57 | 4, -0.05 | 4, -0.09 |
| 109.7 | A | 75, -1.81 | 4, -0.05 | 2, -0.05 |
| 110.7 | A | 72, -1.81 | 2, -0.02 | 3, -0.07 |
| 111.9 | A | 85, -2.18 | 3, -0.03 | 1, -0.02 |
| 112.4 | A | 51, -1.34 | 6, -0.07 | 5, -0.11 |
| 115.5 | A | 56, -1.55 | 5, -0.06 | 4, -0.10 |
| 115.6 | A | 78, -2.15 | 2, -0.02 | 2, -0.05 |
| 117.2 | A | 77, -2.03 | 2, -0.03 | 3, -0.07 |
| 118.6 | A | 73, -2.04 | 5, -0.06 | 2, -0.06 |
| 119.6 | A | 62, -1.77 | 2, -0.03 | 2, -0.07 |
| 119.8 | A | 56, -1.50 | 5, -0.06 | 5, -0.09 |
| 121.9 | A | 71, -1.96 | 2, -0.02 | 3, -0.06 |
| 124.2 | A | 63, -1.95 | 2, -0.02 | 2, -0.06 |
| 125.2 | A | 72, -2.06 | 2, -0.03 | 1, -0.02 |
| 125.9 | A | 62, -1.77 | 2, -0.02 | 6, -0.14 |
| 127.3 | A | 44, -1.18 | 1, -0.02 | 3, -0.07 |
| 129.8 | A | 22, -0.99* | 1, -0.01 | 2, -0.06 |
| 131.3 | A | 56, -1.37* | 3, -0.05 | 6, -0.16 |
| 133.6 | A | 35, -0.95 | 2, -0.03 | 3, -0.08 |
| 138.3 | A | 45, -1.52 | 2, -0.03 | 3, -0.09 |
| 140.1 | A | 36, -1.16 | 2, -0.03 | 1, -0.01 |
| 143.0 | A | 29, -0.95 | 1, -0.01 | 1, -0.02 |
| 144.4 | A | 35, -1.19 | 8, -0.12 | 1, -0.02 |
| 146.6 | A | 27, -0.82 | 5, -0.08 | 2, -0.07 |
| 148.7 | A | 18, -0.65 | 1, -0.02 | 5, -0.14 |
| 150.6 | A | 7, -0.23 | 3, -0.04 | 1, -0.04 |
| 151.9 | A | 15, -0.47 | 2, -0.04 | 5, -0.15 |
| 155.5 | A | 25, -0.88 | 3, -0.06 | 5, -0.16 |
| 156.3 | A | 8, -0.38 | 2, -0.03 | 2, -0.05 |
| 158.8 | A | 51, -1.82 | 3, -0.05 | 1, -0.04 |
| 159.6 | A | 8, -0.21 | 2, -0.03 | 1, -0.05 |
| 160.5 | A | 2, -0.07 | 1, -0.02 | 1, -0.04 |
| 160.9 | A | 10, -0.23 | 2, -0.03 | 0, 0.00 |
| 166.0 | A | 3, -0.09 | 8, -0.14 | 6, -0.21 |
| 169.8 | A | 4, -0.15 | 4, -0.07 | 7, -0.24 |
| 174.4 | A | 2, -0.08 | 1, -0.02 | 4, -0.13 |
| 177.5 | A | 1, -0.05 | 4, -0.08 | 16, -0.55 |
| 178.7 | A | 2, -0.07 | 3, -0.05 | 9, -0.31 |
| 182.0 | A | 2, -0.10 | 11, -0.22 | 12, -0.41 |
| 184.7 | A | 2, -0.10 | 5, -0.10 | 4, -0.14 |
| 187.6 | A | 2, -0.06 | 12, -0.25 | 7, -0.26 |
| 189.2 | A | 1, -0.05 | 3, -0.05 | 21, -0.75 |
| 192.6 | A | 1, -0.05 | 3, -0.07 | 7, -0.30 |
| 193.4 | A | 1, -0.05 | 5, -0.10 | 6, -0.19 |
| 195.7 | A | 2, -0.10 | 5, -0.11 | 9, -0.34 |
| 199.6 | A | 1, -0.07 | 1, -0.03 | 28, -1.07 |
| 202.5 | A | 2, -0.08 | 5, -0.12 | 21, -0.83 |
| 204.8 | A | 3, -0.13 | 2, -0.05 | 10, -0.37 |
| 205.3 | A | 1, -0.04 | 5, -0.10 | 4, -0.12 |
| 208.4 | A | 1, -0.03 | 6, -0.13 | 3, -0.11 |
| 211.2 | A | 4, -0.18 | 13, -0.30 | 14, -0.57 |
| 216.5 | A | 1, -0.07 | 11, -0.27 | 4, -0.16 |
| 219.2 | A | 2, -0.09 | 6, -0.14 | 8, -0.34 |
| 219.9 | A | 1, -0.04 | 13, -0.31 | 3, -0.12 |
| 221.7 | A | 1, 0.01* | 4, -0.09* | 1, -0.02 |
| 221.9 | A | 5, -0.27* | 13, -0.32* | 9, -0.41 |
| 225.3 | A | 3, -0.16 | 4, -0.09 | 4, -0.16 |
| 228.3 | A | 5, -0.26 | 9, -0.21 | 7, -0.29 |
| 236.2 | A | 7, -0.38 | 11, -0.31 | 16, -0.70 |
| 238.1 | A | 7, -0.36 | 14, -0.33 | 17, -0.75 |
| 242.0 | A | 2, -0.11 | 5, -0.13 | 3, -0.14 |
| 251.3 | A | 5, -0.27 | 26, -0.68 | 5, -0.23 |
| 257.9 | A | 5, -0.27 | 12, -0.34 | 13, -0.61 |
| 259.3 | A | 1, -0.07 | 15, -0.41 | 7, -0.33 |
| 264.6 | A | 4, -0.24 | 22, -0.64 | 22, -1.11 |
| 268.4 | A | 3, -0.16 | 37, -1.04 | 6, -0.24 |
| 284.1 | A | 3, -0.20 | 12, -0.34 | 23, -1.20 |
| 288.0 | A | 3, -0.17 | 39, -1.17 | 9, -0.48 |
| 297.2 | A | 3, -0.22 | 0, -0.01 | 14, -0.77 |
| 302.4 | A | 0, -0.02 | 13, -0.41 | 17, -0.93 |
| 307.9 | A | 2, -0.17 | 2, -0.06 | 1, -0.06 |
| 311.5 | A | 1, -0.07 | 5, -0.15 | 4, -0.20 |
| 341.8 | A | 0, -0.01 | 0, -0.02 | 2, -0.11 |
| 359.2 | A | 0, -0.01 | 1, -0.05 | 1, -0.10 |
| 382.9 | A | 0, -0.01 | 1, -0.03 | 1, -0.04 |
| 388.0 | A | 0, 0.00 | 1, -0.02 | 2, -0.14 |
| 398.7 | A | 0, -0.01 | 2, -0.10 | 2, -0.13 |
| 417.7 | A | 0, 0.00 | 2, -0.10 | 3, -0.20 |
| 418.4 | A | 0, 0.00 | 2, -0.08 | 2, -0.18 |
| 423.0 | A | 0, 0.00 | 2, -0.07 | 5, -0.38 |
| 425.2 | A | 0, 0.00 | 2, -0.07 | 11, -0.86 |
| 433.4 | A | 0, 0.00 | 0, -0.01 | 2, -0.16 |
| 443.2 | A | 0, -0.01 | 3, -0.13 | 2, -0.15 |
| 448.6 | A | 0, 0.00 | 5, -0.25 | 2, -0.19 |
| 467.1 | A | 0, -0.01 | 7, -0.33 | 1, -0.05 |
| 477.4 | A | 0, 0.00 | 0, 0.00 | 0, 0.00 |
| 482.1 | A | 1, -0.11 | 1, -0.04 | 0, 0.00 |
| 505.5 | A | 0, -0.05 | 2, -0.13 | 1, -0.09 |
| 513.2 | A | 0, 0.00 | 20, -1.07 | 0, 0.00 |
| 518.3 | A | 0, -0.05 | 1, -0.03 | 1, -0.08 |
| 522.7 | A | 0, -0.04 | 2, -0.11 | 0, -0.02 |
| 527.1 | A | 0, -0.03 | 4, -0.20 | 1, -0.05 |
| 537.3 | A | 0, -0.01 | 0, -0.02 | 0, -0.05 |
| 552.3 | A | 0, -0.01 | 1, -0.05 | 1, -0.06 |

For a small change of mass, or a mode that the element dominates, and unless the mode mixes with a near one of its own symmetry, a shift is close to ω[√(1 − s(1 − m/m′)) − 1], where m and m′ are the two masses and s is the element's share of the kinetic energy. That is exact for a diatomic molecule, and for any mode to first order in the change of mass. For the mode at 112 cm⁻¹ (A) with ⁴¹K that is 111.9 × [√(1 − 0.852 × 0.0455) − 1] = -2.19 cm⁻¹, against -2.18 from the whole matrix. The shifts are harmonic, and leave out the change of volume and the disorder of a mixture of isotopes.

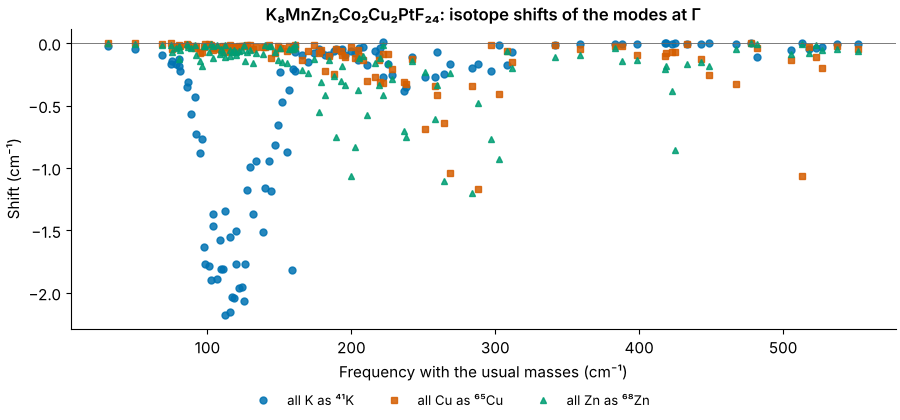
How far each real mode at Γ of polymorph S1179 of K8MnZn2Co2Cu2PtF24 moves when all atoms of one element are given another isotope's mass.
